# Surface energies, cleavage and equilibrium shape: Ba3Ta4Ga13, polymorph F1-6

Ba3Ta4Ga13 is treated as an alloy, with no charges.

## Set-up

The slabs are cut from polymorph F1-6, as DFT relaxed it. Miller indices refer to the conventional Cm cell with a = 48.204, b = 4.411 and c = 8.144 Å, α = 90.0°, β = 98.7° and γ = 90.0°.

A face's energy γ is what it costs to make a unit of its area, found from a slab with two faces: γ = (E_slab − N e_crystal)/2A, where the slab has N atoms and A is the area of one side. It sets which faces a crystal shows, where it cleaves, and how much small particles or thin films pay for their surface.

The many faces and cuts are ranked first in PET-MAD, an open machine-learned potential trained on r²SCAN, with the D3 dispersion correction added. The faces tried are the lattice's densest planes and those whose planes of atoms lie furthest apart. Each is cut between every two planes of atoms, through a plane whose atoms can be shared between the two sides, and along the path that breaks the weakest bonds, which needn't be flat. Every slab has the crystal's own composition. The lowest cuts are relaxed with their middle held, first in their own symmetry and then after a random shake of 0.1 Å.

## The ranking in PET-MAD

| Face | Spacing of lattice planes (Å) | Widest empty space between planes of atoms (Å) | Faces of its kind, with their opposites |
| --- | --- | --- | --- |
| (100) | 23.83 | 2.09 | 2 |
| (001) | 8.05 | 0.61 | 2 |
| (2 0 −1) | 8.00 | 0.78 | 2 |
| (201) | 7.30 | 1.09 | 2 |
| (4 0 −1) | 7.19 | 0.89 | 2 |
| (401) | 6.25 | 0.38 | 2 |
| (6 0 −1) | 6.13 | 0.64 | 2 |
| (601) | 5.27 | 0.57 | 2 |
| (8 0 −1) | 5.18 | 0.75 | 2 |
| (801) | 4.48 | 0.43 | 2 |
| (010) | 2.21 | 2.21 | 2 |
| (3 1 −3) | 2.31 | 0.85 | 4 |

For the cuts that were relaxed the program returned the following, with energies in J/m². Each relaxation has at most 90 steps, and a shake is kept only if it gains over 0.02 J/m² and 4%. A result is rejected if an atom moves over 3 Å, atoms come too close, the slab swells by 2.4 Å or its surface energy falls below −0.03 J/m², which may also drop a real reconstruction. Broken bonds are counted for one surface cell, whose area is given. A bond's cutoff is put in the widest gap among that pair's distances in the crystal, between 1.15 and 1.4 times the shortest, which gives 5.62 Å for Ba–Ba, 3.71 Å for Ba–Ga, 4.89 Å for Ba–Ta, 3.42 Å for Ga–Ga, 3.51 Å for Ga–Ta and 3.65 Å for Ta–Ta.

| Face | Atoms | Area (Å²) | Like sides | Broken bonds | Largest move (Å) | As cut | Relaxed | Shaken |
| --- | --- | --- | --- | --- | --- | --- | --- | --- |
| (100) | 40 | 35.9 | no | 2 Ba–Ba, 9 Ba–Ga, 2 Ga–Ga | 0.48 | 0.833 | 0.726 | 0.726 |
| (100) | 40 | 35.9 | no | 2 Ba–Ba, 8 Ba–Ga, 2 Ga–Ga | 0.29 | 0.901 | 0.831 | 0.831 |
| (100) | 80 | 71.9 | no | 9 Ba–Ba, 18 Ba–Ga | 0.36 | 0.964 | 0.890 | 0.891 |
| (100) | 80 | 71.9 | no | 9 Ba–Ba, 18 Ba–Ga | 0.33 | 0.962 | 0.891 | 0.891 |
| (100) | 40 | 35.9 | no | 6 Ba–Ba, 8 Ba–Ga | 0.35 | 0.991 | 0.906 | 0.906 |
| (100) | 40 | 35.9 | no | 1 Ba–Ba, 10 Ba–Ga | 0.28 | 1.032 | 0.986 | 0.986 |
| (401) | 160 | 274.0 | no | 19 Ga–Ta, 22 Ga–Ga, 48 Ba–Ga, 14 Ba–Ba, 8 Ba–Ta, 8 Ta–Ta | 0.59 | 1.227 | 1.122 | 1.122 |
| (401) | 80 | 137.0 | no | 12 Ga–Ga, 8 Ga–Ta, 25 Ba–Ga, 5 Ba–Ta, 6 Ba–Ba, 4 Ta–Ta | 0.52 | 1.219 | 1.127 | 1.127 |
| (401) | 160 | 274.0 | no | 19 Ga–Ta, 22 Ga–Ga, 48 Ba–Ga, 12 Ba–Ba, 8 Ba–Ta, 8 Ta–Ta | 1.32 | 1.246 | 1.132 | 1.132 |
| (4 0 −1) | 80 | 119.0 | no | 7 Ga–Ta, 8 Ga–Ga, 21 Ba–Ga, 6 Ba–Ba, 4 Ta–Ta, 1 Ba–Ta | 0.61 | 1.270 | 1.150 | 1.150 |
| (4 0 −1) | 160 | 238.0 | no | 13 Ba–Ba, 43 Ba–Ga, 14 Ga–Ta, 20 Ga–Ga, 8 Ta–Ta, 2 Ba–Ta | 2.80 | 1.314 | 1.161 | 1.161 |
| (401) | 160 | 274.0 | no | 24 Ga–Ga, 19 Ga–Ta, 50 Ba–Ga, 10 Ba–Ta, 12 Ba–Ba, 8 Ta–Ta | 1.08 | 1.263 | 1.165 | 1.165 |
| (201) | 80 | 117.2 | no | 12 Ga–Ga, 8 Ga–Ta, 15 Ba–Ga, 4 Ta–Ta, 4 Ba–Ba | 0.61 | 1.259 | 1.169 | 1.169 |
| (201) | 160 | 234.5 | no | 29 Ba–Ga, 27 Ga–Ga, 16 Ga–Ta, 8 Ta–Ta, 8 Ba–Ba | 1.82 | 1.314 | 1.177 | 1.177 |
| (201) | 160 | 234.5 | no | 29 Ba–Ga, 27 Ga–Ga, 16 Ga–Ta, 8 Ta–Ta, 8 Ba–Ba | 1.90 | 1.309 | 1.186 | 1.182 |
| (4 0 −1) | 80 | 119.0 | no | 9 Ga–Ta, 5 Ga–Ga, 23 Ba–Ga, 6 Ba–Ba, 4 Ta–Ta, 1 Ba–Ta | 0.44 | 1.301 | 1.194 | 1.194 |
| (201) | 80 | 117.2 | no | 6 Ga–Ga, 19 Ba–Ga, 6 Ba–Ba, 6 Ga–Ta, 6 Ta–Ta, 3 Ba–Ta | 0.80 | 1.361 | 1.211 | 1.211 |
| (4 0 −1) | 160 | 238.0 | no | 11 Ba–Ba, 43 Ba–Ga, 14 Ga–Ta, 20 Ga–Ga, 8 Ta–Ta, 2 Ba–Ta | 0.67 | 1.326 | 1.216 | 1.216 |
| (010) | 200 | 388.1 | yes | 32 Ga–Ga, 30 Ga–Ta, 62 Ba–Ga, 16 Ta–Ta, 2 Ba–Ta, 16 Ba–Ba | 0.94 | 1.357 | 1.218 | 1.218 |
| (4 0 −1) | 80 | 119.0 | no | 12 Ga–Ga, 19 Ba–Ga, 5 Ba–Ba, 7 Ga–Ta, 4 Ta–Ta, 1 Ba–Ta | 0.70 | 1.369 | 1.221 | 1.220 |
| (201) | 160 | 234.5 | no | 24 Ga–Ga, 19 Ga–Ta, 30 Ba–Ga, 8 Ta–Ta, 8 Ba–Ba | 0.61 | 1.322 | 1.230 | 1.230 |
| (6 0 −1) | 80 | 139.5 | no | 25 Ba–Ga, 8 Ga–Ga, 10 Ga–Ta, 5 Ta–Ta, 6 Ba–Ba, 1 Ba–Ta | 0.76 | 1.398 | 1.238 | 1.238 |
| (6 0 −1) | 160 | 279.1 | no | 14 Ba–Ba, 50 Ba–Ga, 8 Ba–Ta, 20 Ga–Ta, 12 Ta–Ta, 16 Ga–Ga | 0.66 | 1.389 | 1.242 | 1.241 |
| (201) | 80 | 117.2 | no | 7 Ga–Ta, 5 Ga–Ga, 21 Ba–Ga, 6 Ba–Ba, 6 Ta–Ta, 3 Ba–Ta | 1.67 | 1.418 | 1.256 | 1.256 |
| (801) | 120 | 191.2 | no | 21 Ga–Ga, 14 Ga–Ta, 28 Ba–Ga, 5 Ta–Ta, 4 Ba–Ta, 6 Ba–Ba | 2.57 | 1.530 | 1.288 | 1.288 |
| (6 0 −1) | 80 | 139.5 | no | 33 Ba–Ga, 5 Ga–Ga, 7 Ba–Ba, 9 Ga–Ta, 4 Ta–Ta, 1 Ba–Ta | 0.48 | 1.371 | 1.295 | 1.294 |
| (001) | 80 | 106.3 | no | 8 Ga–Ta, 14 Ga–Ga, 14 Ba–Ga, 4 Ta–Ta, 4 Ba–Ba | 0.54 | 1.431 | 1.300 | 1.300 |
| (2 0 −1) | 160 | 214.0 | no | 16 Ga–Ga, 34 Ba–Ga, 4 Ba–Ta, 8 Ba–Ba, 14 Ga–Ta, 8 Ta–Ta | 0.85 | 1.433 | 1.300 | 1.300 |
| (2 0 −1) | 80 | 107.0 | no | 8 Ga–Ga, 17 Ba–Ga, 2 Ba–Ta, 4 Ba–Ba, 7 Ga–Ta, 4 Ta–Ta | 0.85 | 1.433 | 1.300 | 1.300 |
| (8 0 −1) | 160 | 330.8 | no | 65 Ba–Ga, 26 Ga–Ga, 20 Ga–Ta, 11 Ba–Ba, 10 Ta–Ta, 6 Ba–Ta | 1.37 | 1.489 | 1.304 | 1.294 |
| (2 0 −1) | 80 | 107.0 | no | 14 Ba–Ga, 2 Ba–Ta, 4 Ba–Ba, 10 Ga–Ga, 7 Ga–Ta, 4 Ta–Ta | 0.65 | 1.457 | 1.310 | 1.310 |
| (3 1 −3) | 160 | 370.3 | no | 38 Ga–Ga, 28 Ga–Ta, 49 Ba–Ga, 18 Ba–Ba, 16 Ta–Ta, 3 Ba–Ta | 0.86 | 1.446 | 1.312 | 1.312 |
| (3 1 −3) | 160 | 370.3 | no | 39 Ga–Ga, 52 Ba–Ga, 18 Ba–Ba, 27 Ga–Ta, 16 Ta–Ta, 3 Ba–Ta | 1.11 | 1.451 | 1.312 | 1.312 |
| (401) | 80 | 137.0 | no | 6 Ga–Ga, 27 Ba–Ga, 12 Ba–Ba, 6 Ga–Ta, 6 Ta–Ta, 3 Ba–Ta | 0.65 | 1.423 | 1.312 | 1.312 |
| (2 0 −1) | 80 | 107.0 | no | 21 Ba–Ga, 5 Ga–Ga, 5 Ba–Ba, 2 Ba–Ta, 4 Ta–Ta, 9 Ga–Ta | 0.56 | 1.418 | 1.317 | 1.317 |
| (2 0 −1) | 160 | 214.0 | no | 20 Ga–Ga, 31 Ba–Ga, 15 Ga–Ta, 4 Ba–Ta, 8 Ba–Ba, 8 Ta–Ta | 0.74 | 1.468 | 1.326 | 1.326 |
| (601) | 80 | 162.4 | no | 15 Ga–Ta, 4 Ta–Ta, 27 Ba–Ga, 18 Ga–Ga, 5 Ba–Ba, 5 Ba–Ta | 2.32 | 1.452 | 1.329 | 1.329 |
| (001) | 80 | 106.3 | no | 19 Ba–Ga, 6 Ga–Ga, 3 Ba–Ta, 4 Ba–Ba, 6 Ga–Ta, 6 Ta–Ta | 0.76 | 1.504 | 1.332 | 1.332 |
| (601) | 80 | 162.4 | no | 14 Ga–Ga, 31 Ba–Ga, 4 Ba–Ba, 15 Ga–Ta, 4 Ta–Ta, 5 Ba–Ta | 0.67 | 1.457 | 1.335 | 1.335 |
| (601) | 80 | 162.4 | no | 28 Ba–Ga, 20 Ga–Ga, 7 Ba–Ba, 8 Ga–Ta, 4 Ta–Ta | 0.54 | 1.406 | 1.336 | 1.336 |
| (001) | 80 | 106.3 | no | 9 Ga–Ta, 17 Ga–Ga, 16 Ba–Ga, 4 Ta–Ta, 4 Ba–Ba | 1.06 | 1.523 | 1.338 | 1.338 |
| (8 0 −1) | 80 | 165.4 | no | 9 Ga–Ta, 19 Ga–Ga, 25 Ba–Ga, 4 Ta–Ta, 1 Ba–Ta, 6 Ba–Ba | 2.42 | 1.454 | 1.339 | 1.339 |
| (3 1 −3) | 160 | 370.3 | no | 57 Ba–Ga, 37 Ga–Ga, 4 Ba–Ta, 19 Ba–Ba, 27 Ga–Ta, 16 Ta–Ta | 1.63 | 1.449 | 1.341 (cut to 40 steps, as more were rejected) | rejected |
| (801) | 120 | 191.2 | no | 18 Ga–Ta, 19 Ga–Ga, 28 Ba–Ga, 4 Ta–Ta, 5 Ba–Ta, 6 Ba–Ba | 1.55 | 1.503 | 1.347 | 1.347 |
| (8 0 −1) | 80 | 165.4 | no | 22 Ba–Ga, 20 Ga–Ga, 16 Ga–Ta, 4 Ta–Ta, 1 Ba–Ta, 6 Ba–Ba | 0.95 | 1.484 | 1.353 | 1.335 |
| (601) | 80 | 162.4 | no | 6 Ba–Ba, 32 Ba–Ga, 20 Ga–Ga, 3 Ba–Ta, 8 Ga–Ta, 4 Ta–Ta | 0.48 | 1.410 | 1.356 | 1.354 |
| (001) | 80 | 106.3 | no | 4 Ta–Ta, 9 Ga–Ta, 4 Ba–Ta, 7 Ga–Ga, 16 Ba–Ga, 4 Ba–Ba | 0.64 | 1.518 | 1.359 | 1.359 |
| (401) | 80 | 137.0 | no | 5 Ga–Ga, 31 Ba–Ga, 7 Ba–Ba, 7 Ga–Ta, 6 Ta–Ta, 3 Ba–Ta | 1.72 | 1.477 | 1.361 | 1.361 |
| (001) | 160 | 212.6 | no | 19 Ga–Ta, 16 Ga–Ga, 8 Ta–Ta, 8 Ba–Ta, 32 Ba–Ga, 8 Ba–Ba | 1.14 | 1.542 | 1.366 (cut to 40 steps, as more were rejected) | rejected |
| (001) | 80 | 106.3 | no | 21 Ba–Ga, 5 Ga–Ga, 7 Ga–Ta, 3 Ba–Ta, 4 Ba–Ba, 6 Ta–Ta | 1.71 | 1.566 | 1.371 | 1.371 |
| (8 0 −1) | 80 | 165.4 | no | 18 Ga–Ta, 15 Ga–Ga, 25 Ba–Ga, 4 Ta–Ta, 1 Ba–Ta, 6 Ba–Ba | 0.94 | 1.496 | 1.371 | 1.371 |

A face's best cut is its lowest, though a tie within 5% goes to one with like sides, and then to the one with fewest atoms. The whole ranking took 10 minutes on a machine with 16 CPU cores.

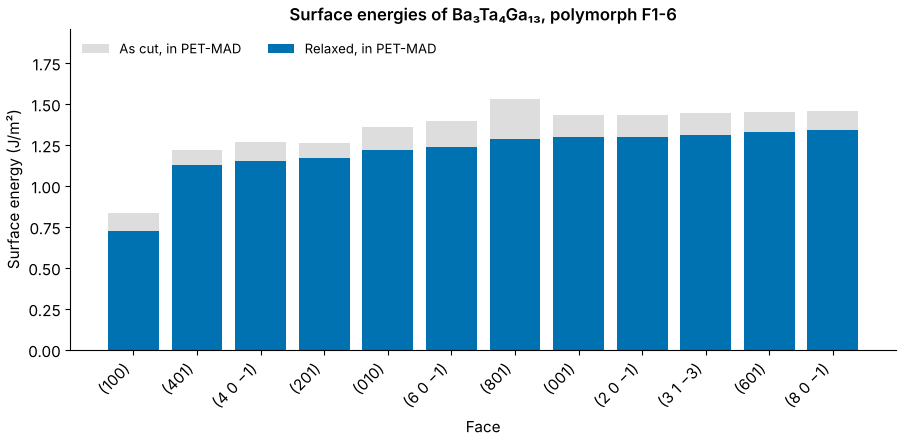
The energy of each face's best cut, before and after relaxing in PET-MAD.

## The equilibrium shape

By Wulff's construction, the shape of least surface energy for its volume has each face at a distance from the centre in proportion to its γ. A face whose plane lies outside the others' doesn't appear. Where a slab's sides differ, both get their mean energy.

| Face | γ (J/m²) | Share of the area |
| --- | --- | --- |
| (100) | 0.726 | 40% |
| (401) | 1.127 | 6% |
| (4 0 −1) | 1.150 | 11% |
| (201) | 1.169 | 6% |
| (010) | 1.218 | 21% |
| (6 0 −1) | 1.238 | none |
| (801) | 1.288 | none |
| (001) | 1.300 | none |
| (2 0 −1) | 1.300 | none |
| (3 1 −3) | 1.312 | 16% |
| (601) | 1.329 | none |
| (8 0 −1) | 1.339 | none |

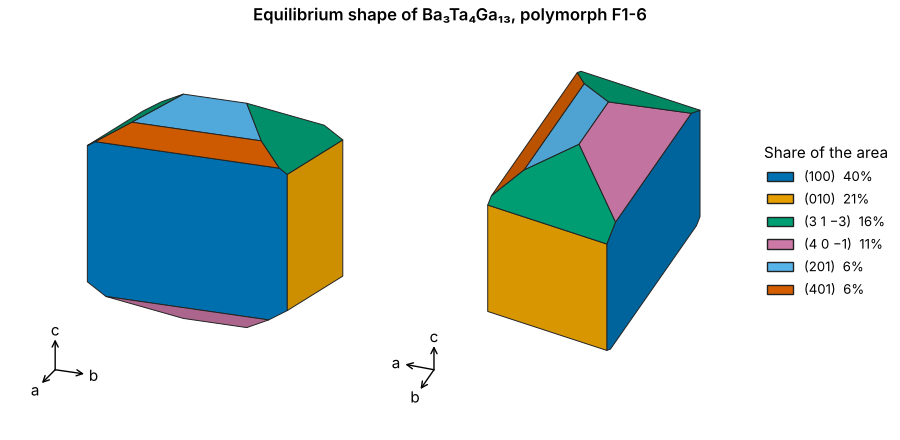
The equilibrium shape by Wulff's construction from PET-MAD's surface energies, seen from two directions. Faces that symmetry makes equal share a colour with their opposites, and the arrows are the cell's edges.

The mean over the area is Σ share × γ = 1.021 J/m², and the faces' spread about it is 24% of that. With the distances in units of γ, the shape has an area of 21.46 and a volume of 7.303, so its shape factor A/V^(2/3) is 5.70, against (36π)^(1/3) = 4.84 for a sphere. The crystal has 21.40 Å³ an atom, so a particle whose volume is that of a cube of side L has a surface energy per atom of 63.73 meV/Å² × 5.70 × 21.40 Å³/L, which is 155 meV for 5 nm, 39 meV for 20 nm and 8 meV for 100 nm.

## The slabs' thickness

Low cuts are relaxed again in PET-MAD, and then with more repeats and a deeper skin of free atoms. They aren't shaken, so they can lie above the ranking's values. It returned:

| Face | Atoms | Thickness (Å) | Energy (eV) | Crystal's energy per atom (eV) | γ (J/m²) |
| --- | --- | --- | --- | --- | --- |
| (100) | 40 | 21.73 | −201.1574 | −5.110274 | 0.7255 |
| (100) | 80 | 45.56 | −405.5830 | −5.110274 | 0.7222 |
| (100) | 120 | 69.39 | −609.9960 | −5.110274 | 0.7218 |
| (4 0 −1) | 80 | 14.49 | −391.7714 | −5.110738 | 1.1501 |
| (4 0 −1) | 120 | 21.68 | −596.3887 | −5.110738 | 1.1375 |
| (201) | 80 | 13.71 | −391.7692 | −5.110903 | 1.1686 |
| (201) | 120 | 21.01 | −596.3515 | −5.110903 | 1.1586 |

## Result

No slab was finished in DFT. In PET-MAD the lowest face is (100) at 0.73 J/m². Its cut breaks 2 Ba–Ba bonds, 9 Ba–Ga bonds and 2 Ga–Ga bonds in each surface cell. Making two such faces takes 2γ = 1.45 J/m², or 91 meV/Å². In PET-MAD the 12 faces run from 0.73 to 1.34 J/m².

By PET-MAD's energies the equilibrium crystal has the most area on (100) (40% of its area), (010) (21%) and (3 1 −3) (16%), with a mean of 1.02 J/m².

## Limits

The faces are clean, in vacuum and at 0 K, and have the crystal's own composition. A rearrangement that one shake missed, a reconstruction in a larger cell, another termination or adsorbed molecules could lower them. In PET-MAD an atom moves over 2 Å on (801), (601) and (8 0 −1), which may be a reaction. DFT didn't check that, and the ranking depends on it. (100) has no DFT value, since its run didn't finish. (4 0 −1) has no DFT value, since its run didn't finish. PET-MAD's values have no error bar. Spin–orbit coupling is left out, though it is strong in Ta.
